# Growing a film: the amorphous limit and substrates: TbNd2Zr3, polymorph F1

TbNd2Zr3 is treated as an alloy, with no charges.

Five copies of S1, of 96 atoms each, were melted in the learned potential at 2500 K, which is superheated and no melting point, and held there for 8 ps. Each liquid was relaxed as it stood, and also cooled from 1875 to 500 K at 43 K/ps and then relaxed.

To melt it, the crystal was expanded and heated in steps. The slowest element's mean square displacement in each step, as the median of the five, and then in each held liquid over its second half:
```
1200 K  0.27 Å²
1600 K  0.59 Å²
2000 K  2.36 Å²
2500 K  7.34 Å²
in the liquids: 9.6 12.4 15.5 10.8 11.0 Å²
```

Energies in meV/atom at 0 K. Strongest Bragg peak (S1 has 1.00; above 0.5 not counted as a glass).
```
melt  quench   E - E(S1)  V/V(S1)  Bragg peak
   1  at once      +76.2     0.97        0.75  crystallised, left out
   2  at once     +108.7     0.99        0.71  crystallised, left out
   3  at once     +109.2     0.98        0.71  crystallised, left out
   4  at once     +109.9     0.98        0.53  crystallised, left out
   5  at once     +125.3     0.99        0.45
   1  cooled       +89.1     0.98        0.85  crystallised, left out
   2  cooled      +107.7     0.98        0.74  crystallised, left out
   3  cooled      +130.2     0.98        0.90  crystallised, left out
   4  cooled      +121.3     0.99        0.47
   5  cooled       +77.2     0.97        0.89  crystallised, left out
at once: 1 glasses, lowest +125.3, mean +125.3
cooled: 1 glasses, lowest +121.3, mean +121.3
```

The samples are small and were cooled in picoseconds, so a real amorphous film would lie lower, and the limit is an upper bound. The standard deviation is between melts, and leaves out the error of the potential. Only lattices were compared, with nothing calculated of the interface or of reactions at it. Matches in large cells often arise by chance.

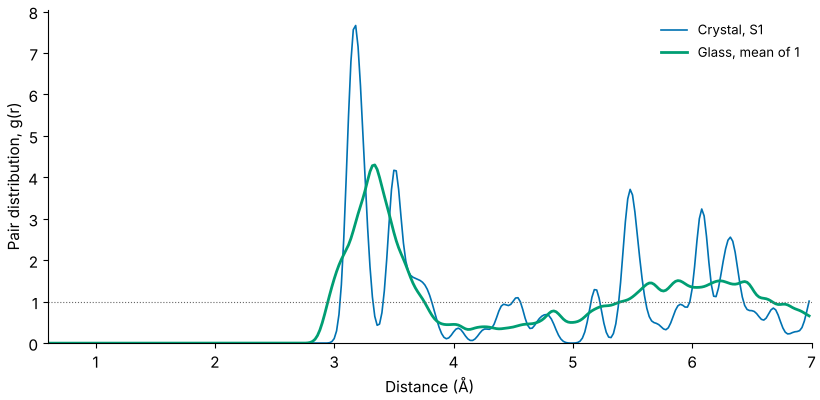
The pair distribution of all atoms in S1 and in the cooled glasses, broadened by 0.05 Å.

Each close polymorph's matches follow. Planes are indexed in the conventional cell on the first line, and a positive strain stretches the film.

```
F1: Pbcm, a b c 24.144 5.503 5.195, angles 90.0 90.0 90.0, from DFT, at this ordering's positions with shared sites taken as one
substrate  face        film plane  cells, film:substrate  area (Å²)  film's strains (%)
LaAlO3     (0 1 -1 2)  (1 0 0)                       1:1       28.6  +2.84 -2.77
substrates that match: 1 of 29
```

Those substrates' conventional cells, in Å, as relaxed in r²SCAN+rVV10:
```
LaAlO3   R-3c      5.351 5.351 13.075
```
